# The electronic properties of each polymorph of SbWS4F

The nominal charges in SbWS4F are Sb +3, W +6, S -2 and F -1. A search with a learned interatomic potential found its low states, of which a few were chosen to stand for the rest. The states were relaxed in DFT (VASP 6.6.1, r²SCAN+rVV10, PAW, a cutoff of 600 eV, no spin-orbit coupling and no U), keeping their symmetry. They were picked by the potential's energies, as the lowest states of the close polymorphs and of some unlike ones, so some low states are left out. The relaxations used a coarser k-mesh than the final energies and bands. A structure is given by its space group, its conventional cell in Å and degrees, and one atom of each site, with its Wyckoff position and fractional coordinates. Wave vectors and meshes refer to the primitive cell that was calculated, which isn't always the one printed. An atom's neighbours are those within 1.2 times the distance of its nearest, with each distance scaled by the two atoms' covalent radii, and any within the sum of those radii.

The states, with their space group (at a looser tolerance than in the listed structures), their energy in meV per atom above the lowest in DFT and in the learned potential, their volume in Å³/atom, and their r²SCAN+rVV10 gap in eV:
S2 (an ordered state), P1: 0.0, +1.8, 21.61, 1.77 (2.47 in the hybrid)
S1 (an ordered state), P1: +0.2, 0.0, 21.96, 1.91 (2.53 in the hybrid)
S8 (an ordered state), P1: +1.2, +2.5, 21.66, 1.75 (2.45 in the hybrid)
S6 (an ordered state), P1: +1.8, +2.4, 21.98, 1.79 (2.47 in the hybrid)
S7 (an ordered state), P1: +1.8, +2.4, 21.98, 1.79 (2.48 in the hybrid)
S5 (an ordered state), P1: +2.0, +2.3, 22.07, 1.78 (2.45 in the hybrid)
S14 (an ordered state of polymorph S2), P1: +2.1, +3.0, 21.49, 1.72 (2.42 in the hybrid)
S3 (an ordered state), P1: +2.3, +2.2, 21.80, 1.62 (2.32 in the hybrid)
S4 (an ordered state), P1: +2.3, +2.2, 21.87, 1.63 (2.33 in the hybrid)
S13 (an ordered state), P1: +2.8, +3.0, 21.89, 1.78 (2.47 in the hybrid)
S12 (an ordered state), P1: +2.8, +3.0, 21.95, 1.80 (2.50 in the hybrid)
S27 (an ordered state), P1: +3.7, +3.7, 21.90, 1.76 (2.46 in the hybrid)
S35 (an ordered state), P1: +6.2, +4.1, 22.38, 1.87 (2.50 in the hybrid), not fully relaxed
S52 (an ordered state), P1: +7.5, +5.1, 22.68, 1.85 (2.48 in the hybrid), not fully relaxed
The hybrid's share of exact exchange is 1/ε∞. For S1, S14, S8, S35, S13, S12, S27, S52, S3, S4, S5, S6 and S7 it was taken from another low structure's ε∞. Any other ordering takes its framework's.

The polymorphs in DFT, with the static energy of the lowest state calculated for each, in meV per atom above the lowest of all and then against the competing mixture:
S2: 0.0, +52.9
S1: +0.2, +53.1
S8: +1.2, +54.1
S6: +1.8, +54.7
S7: +1.8, +54.7
S5: +2.0, +54.9
S3: +2.3, +55.1
S4: +2.3, +55.2
S13: +2.8, +55.6
S12: +2.8, +55.7
S27: +3.7, +56.6
S35: +6.2, +59.1
S52: +7.5, +60.4
In static DFT SbWS4F lies 52.9 meV/atom above SbF3, WS2, Sb2S3 and S, which are DFT's lowest mixture of the solids that the potential put in a mixture at any temperature. With the potential's free energies shifted by DFT, the lowest polymorph with DFT and its free energy above the products in meV per atom are S2 at +52.4 at 100 K, S2 at +50.4 at 300 K, S2 at +49.0 at 450 K, S2 at +49.6 at 600 K and S8 at +77.0 at 900 K. On that basis, at 100, 300 and 450 K SbWS4F is unstable, and would split into S, Sb2S3, SbF3 and WS2; at 600 K it is unstable, and would split into Sb2S3, SbF3, WS2 and S8 gas; at 900 K it is unstable, and would split into Sb2S3, WS2, S2 gas and SbF3 gas.

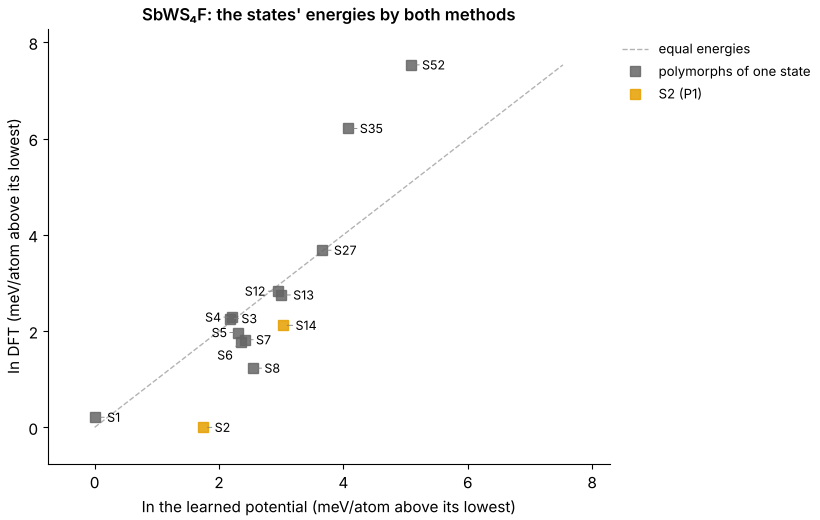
The static energies of the 14 states calculated in r²SCAN+rVV10 against the learned potential's, by polymorph. DFT puts S2 lowest, and the potential's lowest of these, S1, 0.2 meV/atom above it. After a common shift the two differ by 1.1 meV/atom, as a root mean square.

## Each polymorph's properties

The polymorphs' properties are for static structures, with no thermal expansion and no shift of the gap by vibrations.

Polymorph S2 at 100 K, from its state S2 alone, its lowest in free energy:
volume: 21.61 Å³/atom
r²SCAN+rVV10 gap: 1.772 eV
r²SCAN+rVV10 direct gap: 1.846 eV
gap in the hybrid: 2.470 eV
mean inverse hole mass: 0.40 per electron mass
mean inverse electron mass: 2.13 per electron mass
framework's ε∞: 7.40

Polymorph S2 at 200 K, from its state S2 alone, its lowest in free energy:
volume: 21.61 Å³/atom
r²SCAN+rVV10 gap: 1.772 eV
r²SCAN+rVV10 direct gap: 1.846 eV
gap in the hybrid: 2.470 eV
mean inverse hole mass: 0.40 per electron mass
mean inverse electron mass: 2.13 per electron mass
framework's ε∞: 7.40

Polymorph S2 at 300 K, from its state S2 alone, its lowest in free energy:
volume: 21.61 Å³/atom
r²SCAN+rVV10 gap: 1.772 eV
r²SCAN+rVV10 direct gap: 1.846 eV
gap in the hybrid: 2.470 eV
mean inverse hole mass: 0.40 per electron mass
mean inverse electron mass: 2.13 per electron mass
framework's ε∞: 7.40

Polymorph S2 at 450 K, from its state S2 alone, its lowest in free energy:
volume: 21.61 Å³/atom
r²SCAN+rVV10 gap: 1.772 eV
r²SCAN+rVV10 direct gap: 1.846 eV
gap in the hybrid: 2.470 eV
mean inverse hole mass: 0.40 per electron mass
mean inverse electron mass: 2.13 per electron mass
framework's ε∞: 7.40

Polymorph S2 at 600 K, from its state S2 alone, its lowest in free energy:
volume: 21.61 Å³/atom
r²SCAN+rVV10 gap: 1.772 eV
r²SCAN+rVV10 direct gap: 1.846 eV
gap in the hybrid: 2.470 eV
mean inverse hole mass: 0.40 per electron mass
mean inverse electron mass: 2.13 per electron mass
framework's ε∞: 7.40

Polymorph S2 at 750 K, from its state S2 alone, its lowest in free energy:
volume: 21.61 Å³/atom
r²SCAN+rVV10 gap: 1.772 eV
r²SCAN+rVV10 direct gap: 1.846 eV
gap in the hybrid: 2.470 eV
mean inverse hole mass: 0.40 per electron mass
mean inverse electron mass: 2.13 per electron mass
framework's ε∞: 7.40

Polymorph S2 at 900 K, from its state S2 alone, its lowest in free energy:
volume: 21.61 Å³/atom
r²SCAN+rVV10 gap: 1.772 eV
r²SCAN+rVV10 direct gap: 1.846 eV
gap in the hybrid: 2.470 eV
mean inverse hole mass: 0.40 per electron mass
mean inverse electron mass: 2.13 per electron mass
framework's ε∞: 7.40

Polymorph S2 at 1050 K, from its state S2 alone, its lowest in free energy:
volume: 21.61 Å³/atom
r²SCAN+rVV10 gap: 1.772 eV
r²SCAN+rVV10 direct gap: 1.846 eV
gap in the hybrid: 2.470 eV
mean inverse hole mass: 0.40 per electron mass
mean inverse electron mass: 2.13 per electron mass
framework's ε∞: 7.40

Polymorph S2 at 1200 K, from its state S2 alone, its lowest in free energy:
volume: 21.61 Å³/atom
r²SCAN+rVV10 gap: 1.772 eV
r²SCAN+rVV10 direct gap: 1.846 eV
gap in the hybrid: 2.470 eV
mean inverse hole mass: 0.40 per electron mass
mean inverse electron mass: 2.13 per electron mass
framework's ε∞: 7.40

Polymorph S2 at 1500 K, from its state S14 alone, its lowest in free energy:
volume: 21.49 Å³/atom
r²SCAN+rVV10 gap: 1.722 eV
r²SCAN+rVV10 direct gap: 1.825 eV
gap in the hybrid: 2.417 eV
mean inverse hole mass: 0.43 per electron mass
mean inverse electron mass: -0.79 per electron mass (negative, so the band's curvature isn't resolved)

Polymorph S2 at 1800 K, from its state S14 alone, its lowest in free energy:
volume: 21.49 Å³/atom
r²SCAN+rVV10 gap: 1.722 eV
r²SCAN+rVV10 direct gap: 1.825 eV
gap in the hybrid: 2.417 eV
mean inverse hole mass: 0.43 per electron mass
mean inverse electron mass: -0.79 per electron mass (negative, so the band's curvature isn't resolved)

Polymorph S1, which is taken as one ordered structure:
volume: 21.96 Å³/atom
r²SCAN+rVV10 gap: 1.907 eV
r²SCAN+rVV10 direct gap: 1.907 eV
gap in the hybrid: 2.532 eV
mean inverse hole mass: 0.48 per electron mass
mean inverse electron mass: 0.56 per electron mass

Polymorph S8, which is taken as one ordered structure:
volume: 21.66 Å³/atom
r²SCAN+rVV10 gap: 1.747 eV
r²SCAN+rVV10 direct gap: 1.854 eV
gap in the hybrid: 2.446 eV
mean inverse hole mass: 0.42 per electron mass
mean inverse electron mass: 2.15 per electron mass

Polymorph S6, which is taken as one ordered structure:
volume: 21.98 Å³/atom
r²SCAN+rVV10 gap: 1.785 eV
r²SCAN+rVV10 direct gap: 1.859 eV
gap in the hybrid: 2.469 eV
mean inverse hole mass: 0.53 per electron mass
mean inverse electron mass: 2.15 per electron mass

Polymorph S7, which is taken as one ordered structure:
volume: 21.98 Å³/atom
r²SCAN+rVV10 gap: 1.789 eV
r²SCAN+rVV10 direct gap: 1.865 eV
gap in the hybrid: 2.479 eV
mean inverse hole mass: 0.52 per electron mass
mean inverse electron mass: 2.14 per electron mass

Polymorph S5, which is taken as one ordered structure:
volume: 22.07 Å³/atom
r²SCAN+rVV10 gap: 1.780 eV
r²SCAN+rVV10 direct gap: 1.800 eV
gap in the hybrid: 2.454 eV
mean inverse hole mass: 0.15 per electron mass
mean inverse electron mass: 0.92 per electron mass

Polymorph S3, which is taken as one ordered structure:
volume: 21.80 Å³/atom
r²SCAN+rVV10 gap: 1.623 eV
r²SCAN+rVV10 direct gap: 1.690 eV
gap in the hybrid: 2.315 eV
mean inverse hole mass: 0.35 per electron mass
mean inverse electron mass: 1.53 per electron mass

Polymorph S4, which is taken as one ordered structure:
volume: 21.87 Å³/atom
r²SCAN+rVV10 gap: 1.633 eV
r²SCAN+rVV10 direct gap: 1.702 eV
gap in the hybrid: 2.327 eV
mean inverse hole mass: 0.36 per electron mass
mean inverse electron mass: 1.70 per electron mass

Polymorph S13, which is taken as one ordered structure:
volume: 21.89 Å³/atom
r²SCAN+rVV10 gap: 1.775 eV
r²SCAN+rVV10 direct gap: 1.846 eV
gap in the hybrid: 2.471 eV
mean inverse hole mass: 0.54 per electron mass
mean inverse electron mass: 1.92 per electron mass

Polymorph S12, which is taken as one ordered structure:
volume: 21.95 Å³/atom
r²SCAN+rVV10 gap: 1.804 eV
r²SCAN+rVV10 direct gap: 1.862 eV
gap in the hybrid: 2.501 eV
mean inverse hole mass: 0.51 per electron mass
mean inverse electron mass: 2.15 per electron mass

Polymorph S27, which is taken as one ordered structure:
volume: 21.90 Å³/atom
r²SCAN+rVV10 gap: 1.760 eV
r²SCAN+rVV10 direct gap: 1.760 eV
gap in the hybrid: 2.455 eV
mean inverse hole mass: 0.53 per electron mass
mean inverse electron mass: -0.50 per electron mass (negative, so the band's curvature isn't resolved)

Polymorph S35, which is taken as one ordered structure:
volume: 22.38 Å³/atom
r²SCAN+rVV10 gap: 1.871 eV
r²SCAN+rVV10 direct gap: 1.889 eV
gap in the hybrid: 2.499 eV
mean inverse hole mass: 0.49 per electron mass
mean inverse electron mass: 1.22 per electron mass

Polymorph S52, which is taken as one ordered structure:
volume: 22.68 Å³/atom
r²SCAN+rVV10 gap: 1.852 eV
r²SCAN+rVV10 direct gap: 1.869 eV
gap in the hybrid: 2.477 eV
mean inverse hole mass: 0.33 per electron mass
mean inverse electron mass: 2.14 per electron mass

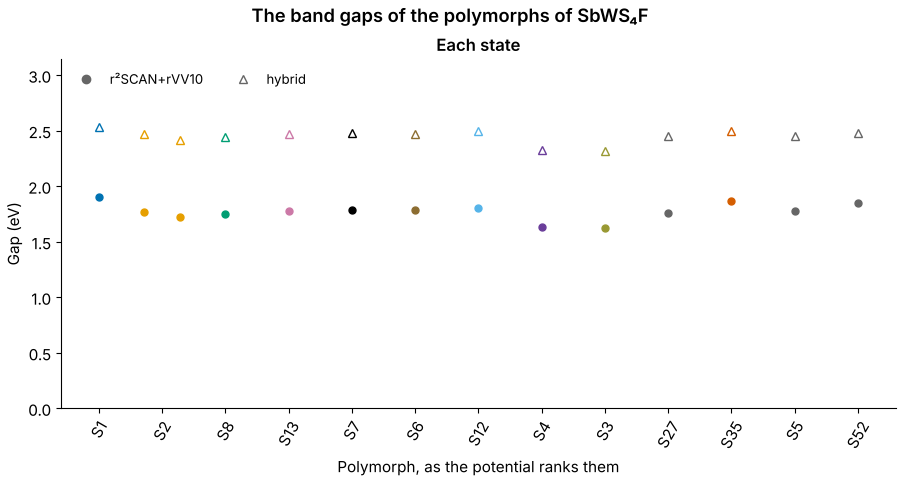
The gaps of each polymorph's states that have DFT, with the hybrid's as triangles; in r²SCAN+rVV10 S1 has 1.91 eV.

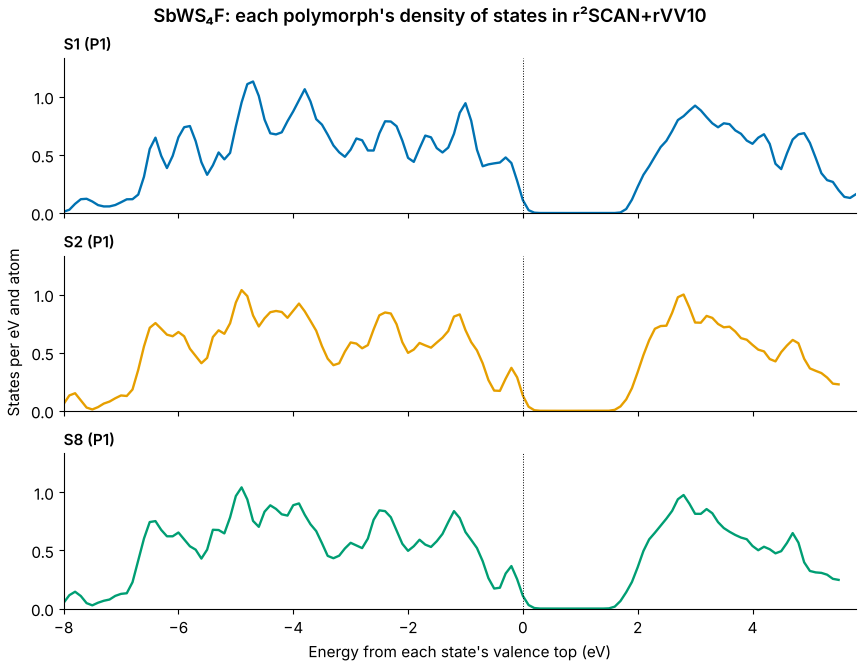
The density of states of S1, S2 and S8, the lowest 3 polymorphs in the potential at 300 K that have DFT. Each state's valence top is put at 0, and each is smeared by 0.1 eV.
